# Infrared spectrum and reflectivity: Th4Sc2Pd2O13, polymorph F3

The nominal charges in Th4Sc2Pd2O13 are Th +4, Sc +3, Pd +2 and O -2.

The state of this polymorph that was run is F3-1.

## The lines

A vibration absorbs infrared light if it moves charge. Its dipole p is the sum over the atoms of the Born charge times the mass-weighted eigenvector over the root of the mass. The modes are from r²SCAN+rVV10 and the Born charges from r²SCAN, both in our DFT code. A line's strength, averaged over directions, is 974.88 |p|² in km/mol of cells, with p in e/√amu. For the strongest, at 337 cm⁻¹ (A), that is 974.88 × 2.31698 = 2258.8 km/mol, and the cell holds one formula unit.

| cm⁻¹ | µm | Symmetry | Strength (km/mol per formula unit) | Share of all (%) | Share along x, y, z (%) | Kinetic energy and motion |
| --- | --- | --- | --- | --- | --- | --- |
| 85.9 | 116.5 | A (∥ b) | 1.24 | 0.0 | 0 100 0 | Th 83% |
| 89.0 | 112.3 | B (⊥ b) | 10.1 | 0.1 | 45 0 55 | Th 80% |
| 92.1 | 108.6 | B (⊥ b) | 0.728 | 0.0 | 100 0 0 | Th 78% |
| 93.6 | 106.8 | A (∥ b) | 6.12 | 0.0 | 0 100 0 | Th 84% |
| 99.1 | 100.9 | A (∥ b) | 5.81 | 0.0 | 0 100 0 | Th 89% |
| 105.6 | 94.7 | B (⊥ b) | 119 | 0.6 | 56 0 44 | Th 73% |
| 111.5 | 89.7 | B (⊥ b) | 61.1 | 0.3 | 85 0 15 | Th 47%, Pd 34% |
| 113.0 | 88.5 | A (∥ b) | 195 | 1.0 | 0 100 0 | Pd 57%, Th 31% |
| 115.2 | 86.8 | B (⊥ b) | 31.4 | 0.2 | 15 0 85 | Pd 55%, Th 33% |
| 129.7 | 77.1 | A (∥ b) | 23.5 | 0.1 | 0 100 0 | Th 78% |
| 153.6 | 65.1 | B (⊥ b) | 449 | 2.3 | 4 0 96 | Pd 46%, Th 37% |
| 154.6 | 64.7 | A (∥ b) | 17.8 | 0.1 | 0 100 0 | Th 28%, Pd 27%, Sc 23% |
| 162.7 | 61.5 | A (∥ b) | 4.50 | 0.0 | 0 100 0 | Sc 45%, Th 29%, Pd 16% |
| 168.2 | 59.4 | B (⊥ b) | 191 | 1.0 | 82 0 18 | Th 72%, Pd 15% |
| 174.6 | 57.3 | A (∥ b) | 4.37 | 0.0 | 0 100 0 | Th 41%, Pd 36% |
| 204.3 | 49.0 | B (⊥ b) | 232 | 1.2 | 8 0 92 | Sc 68%, Pd 19% |
| 205.3 | 48.7 | A (∥ b) | 84.6 | 0.4 | 0 100 0 | Pd 60%, Th 19% |
| 220.9 | 45.3 | B (⊥ b) | 6.32 | 0.0 | 26 0 74 | Sc 49%, O 30%, Th 17% |
| 235.2 | 42.5 | A (∥ b) | 7.07 | 0.0 | 0 100 0 | O 41%, Sc 36%, Th 20% |
| 263.9 | 37.9 | B (⊥ b) | 351 | 1.8 | 61 0 39 | O 69%, Sc 20% |
| 266.0 | 37.6 | A (∥ b) | 266 | 1.4 | 0 100 0 | O 69%, Sc 27%; stretches Sc–O |
| 282.0 | 35.5 | B (⊥ b) | 1260 | 6.5 | 73 0 27 | O 91% |
| 282.2 | 35.4 | A (∥ b) | 190 | 1.0 | 0 100 0 | Sc 51%, O 36% |
| 289.1 | 34.6 | A (∥ b) | 112 | 0.6 | 0 100 0 | O 73%, Sc 19% |
| 299.3 | 33.4 | A (∥ b) | 896 | 4.6 | 0 100 0 | O 94% |
| 300.3 | 33.3 | B (⊥ b) | 478 | 2.5 | 40 0 60 | O 82%, Sc 15% |
| 303.2 | 33.0 | B (⊥ b) | 1923 | 9.9 | 23 0 77 | O 93% |
| 307.4 | 32.5 | B (⊥ b) | 408 | 2.1 | 98 0 2 | Sc 50%, O 41% |
| 315.0 | 31.7 | B (⊥ b) | 220 | 1.1 | 35 0 65 | O 89% |
| 318.9 | 31.4 | A (∥ b) | 856 | 4.4 | 0 100 0 | O 88% |
| 336.5 | 29.7 | A (∥ b) | 2259 | 11.6 | 0 100 0 | O 84% |
| 347.2 | 28.8 | B (⊥ b) | 308 | 1.6 | 90 0 10 | O 87% |
| 348.9 | 28.7 | A (∥ b) | 51.8 | 0.3 | 0 100 0 | O 80%, Sc 19%; stretches Sc–O |
| 354.9 | 28.2 | B (⊥ b) | 1182 | 6.1 | 0 0 100 | O 91% |
| 375.1 | 26.7 | B (⊥ b) | 1430 | 7.3 | 81 0 19 | O 84%; stretches Sc–O |
| 376.1 | 26.6 | B (⊥ b) | 971 | 5.0 | 14 0 86 | O 94% |
| 383.4 | 26.1 | A (∥ b) | 75.5 | 0.4 | 0 100 0 | O 93% |
| 397.5 | 25.2 | B (⊥ b) | 5.15 | 0.0 | 8 0 92 | O 99% |
| 403.4 | 24.8 | A (∥ b) | 39.1 | 0.2 | 0 100 0 | O 95% |
| 408.6 | 24.5 | A (∥ b) | 88.3 | 0.5 | 0 100 0 | O 97% |
| 417.5 | 24.0 | B (⊥ b) | 539 | 2.8 | 98 0 2 | O 95% |
| 421.6 | 23.7 | A (∥ b) | 137 | 0.7 | 0 100 0 | O 98% |
| 435.7 | 23.0 | B (⊥ b) | 675 | 3.5 | 100 0 0 | O 94% |
| 446.4 | 22.4 | A (∥ b) | 86.0 | 0.4 | 0 100 0 | O 96% |
| 450.5 | 22.2 | A (∥ b) | 4.42 | 0.0 | 0 100 0 | O 96% |
| 462.8 | 21.6 | B (⊥ b) | 604 | 3.1 | 39 0 61 | O 95% |
| 468.1 | 21.4 | B (⊥ b) | 385 | 2.0 | 100 0 0 | O 98% |
| 482.6 | 20.7 | A (∥ b) | 90.1 | 0.5 | 0 100 0 | O 92% |
| 485.3 | 20.6 | A (∥ b) | 48.3 | 0.2 | 0 100 0 | O 97% |
| 490.8 | 20.4 | A (∥ b) | 1.02 | 0.0 | 0 100 0 | O 97% |
| 494.6 | 20.2 | B (⊥ b) | 288 | 1.5 | 65 0 35 | O 99% |
| 535.3 | 18.7 | A (∥ b) | 130 | 0.7 | 0 100 0 | O 92%; stretches Pd–O |
| 543.8 | 18.4 | B (⊥ b) | 627 | 3.2 | 100 0 0 | O 93%; stretches Pd–O |
| 573.4 | 17.4 | A (∥ b) | 159 | 0.8 | 0 100 0 | O 87% |
| 581.9 | 17.2 | B (⊥ b) | 88.6 | 0.5 | 3 0 97 | O 97% |
| 587.8 | 17.0 | B (⊥ b) | 14.5 | 0.1 | 52 0 48 | O 95%; stretches Pd–O |
| 597.5 | 16.7 | A (∥ b) | 245 | 1.3 | 0 100 0 | O 96% |
| 615.0 | 16.3 | B (⊥ b) | 183 | 0.9 | 94 0 6 | O 90%; stretches Pd–O |
| 634.3 | 15.8 | B (⊥ b) | 211 | 1.1 | 78 0 22 | O 95%; stretches Pd–O and Sc–O |
| 646.2 | 15.5 | A (∥ b) | 177 | 0.9 | 0 100 0 | O 92%; stretches Pd–O and Sc–O |

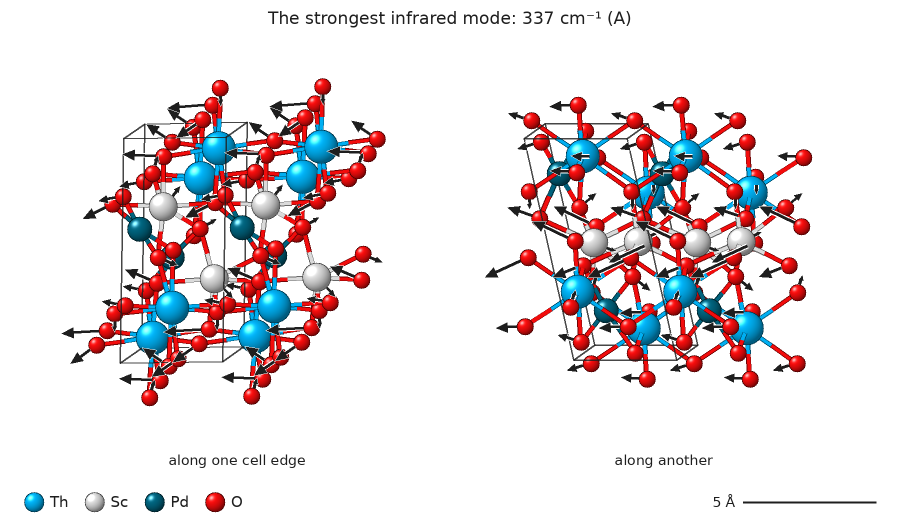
The strongest infrared mode of polymorph F3 of Th4Sc2Pd2O13, at 337 cm⁻¹ (A). Its kinetic energy and motion: O 84%. The arrows give the atoms' displacements, much enlarged and seen along two edges of the cell. Those under 15% of the largest are left out.

## The spectrum

A line's oscillator tensor is S(αβ) = 4π(e²/4πε₀) p(α) p(β)/V, with e²/4πε₀ = 14.400 eV Å and V = 279.30 Å³, times 521.47² to put it in cm⁻². With ε∞, from the permittivity's run, in the last row:

| cm⁻¹ | S xx | yy | zz | yz | xz | xy |
| --- | --- | --- | --- | --- | --- | --- |
| 85.9 | 0 | 224 | 0 | 0 | 0 | 0 |
| 89.0 | 819 | 0 | 998 | 0 | 904 | 0 |
| 92.1 | 132 | 0 | 0 | 0 | -2 | 0 |
| 93.6 | 0 | 1106 | 0 | 0 | 0 | 0 |
| 99.1 | 0 | 1050 | 0 | 0 | 0 | 0 |
| 105.6 | 12035 | 0 | 9504 | 0 | 10695 | 0 |
| 111.5 | 9330 | 0 | 1703 | 0 | -3986 | 0 |
| 113.0 | 0 | 35202 | 0 | 0 | 0 | 0 |
| 115.2 | 828 | 0 | 4852 | 0 | -2004 | 0 |
| 129.7 | 0 | 4245 | 0 | 0 | 0 | 0 |
| 153.6 | 3078 | 0 | 77996 | 0 | 15495 | 0 |
| 154.6 | 0 | 3214 | 0 | 0 | 0 | 0 |
| 162.7 | 0 | 813 | 0 | 0 | 0 | 0 |
| 168.2 | 28414 | 0 | 6130 | 0 | -13197 | 0 |
| 174.6 | 0 | 791 | 0 | 0 | 0 | 0 |
| 204.3 | 3355 | 0 | 38629 | 0 | -11384 | 0 |
| 205.3 | 0 | 15296 | 0 | 0 | 0 | 0 |
| 220.9 | 293 | 0 | 848 | 0 | -499 | 0 |
| 235.2 | 0 | 1277 | 0 | 0 | 0 | 0 |
| 263.9 | 38547 | 0 | 24930 | 0 | 31000 | 0 |
| 266.0 | 0 | 48102 | 0 | 0 | 0 | 0 |
| 282.0 | 166213 | 0 | 61490 | 0 | 101096 | 0 |
| 282.2 | 0 | 34412 | 0 | 0 | 0 | 0 |
| 289.1 | 0 | 20211 | 0 | 0 | 0 | 0 |
| 299.3 | 0 | 161918 | 0 | 0 | 0 | 0 |
| 300.3 | 34231 | 0 | 52223 | 0 | -42280 | 0 |
| 303.2 | 78686 | 0 | 268814 | 0 | -145437 | 0 |
| 307.4 | 71903 | 0 | 1771 | 0 | 11285 | 0 |
| 315.0 | 14104 | 0 | 25685 | 0 | 19033 | 0 |
| 318.9 | 0 | 154709 | 0 | 0 | 0 | 0 |
| 336.5 | 0 | 408197 | 0 | 0 | 0 | 0 |
| 347.2 | 49788 | 0 | 5830 | 0 | -17037 | 0 |
| 348.9 | 0 | 9356 | 0 | 0 | 0 | 0 |
| 354.9 | 619 | 0 | 212952 | 0 | -11479 | 0 |
| 375.1 | 210052 | 0 | 48391 | 0 | 100820 | 0 |
| 376.1 | 24596 | 0 | 150938 | 0 | -60930 | 0 |
| 383.4 | 0 | 13644 | 0 | 0 | 0 | 0 |
| 397.5 | 76 | 0 | 854 | 0 | -254 | 0 |
| 403.4 | 0 | 7058 | 0 | 0 | 0 | 0 |
| 408.6 | 0 | 15957 | 0 | 0 | 0 | 0 |
| 417.5 | 95482 | 0 | 1866 | 0 | 13349 | 0 |
| 421.6 | 0 | 24823 | 0 | 0 | 0 | 0 |
| 435.7 | 121628 | 0 | 360 | 0 | 6616 | 0 |
| 446.4 | 0 | 15536 | 0 | 0 | 0 | 0 |
| 450.5 | 0 | 798 | 0 | 0 | 0 | 0 |
| 462.8 | 42251 | 0 | 66897 | 0 | -53165 | 0 |
| 468.1 | 69595 | 0 | 1 | 0 | -249 | 0 |
| 482.6 | 0 | 16282 | 0 | 0 | 0 | 0 |
| 485.3 | 0 | 8722 | 0 | 0 | 0 | 0 |
| 490.8 | 0 | 185 | 0 | 0 | 0 | 0 |
| 494.6 | 33971 | 0 | 18040 | 0 | 24755 | 0 |
| 535.3 | 0 | 23528 | 0 | 0 | 0 | 0 |
| 543.8 | 113218 | 0 | 53 | 0 | 2441 | 0 |
| 573.4 | 0 | 28780 | 0 | 0 | 0 | 0 |
| 581.9 | 538 | 0 | 15467 | 0 | 2886 | 0 |
| 587.8 | 1366 | 0 | 1256 | 0 | -1310 | 0 |
| 597.5 | 0 | 44255 | 0 | 0 | 0 | 0 |
| 615.0 | 31061 | 0 | 2093 | 0 | 8063 | 0 |
| 634.3 | 29685 | 0 | 8446 | 0 | 15834 | 0 |
| 646.2 | 0 | 31974 | 0 | 0 | 0 | 0 |
| ε∞ | 5.807 | 4.927 | 5.141 | 0.000 | 0.032 | 0.000 |

Each line is a damped oscillator, which adds S/(ω₀² − ω² − iγω) to ε∞. A harmonic calculation gives no γ, so for drawing and tabulating the curves it is set to 3 cm⁻¹ plus 2% of ω₀, which is a setting and not a result. The peaks' heights rest on that, and their areas don't. With the complex index N = √ε, the reflectivity at normal incidence is |(N − 1)/(N + 1)|² and the absorption coefficient is 4πω Im N, with ω in cm⁻¹. Where a line is strong enough for its longitudinal frequency to lie well above it compared with the damping, the real part of the permittivity along its polarisation is negative over much of the range between the two, so light of that polarisation is strongly reflected there (a reststrahlen band), with a peak reflectivity that depends on the assumed damping. The permittivity has off-diagonal entries, which mix the polarisations, so these curves from its diagonal are approximate.

| cm⁻¹ | ε xx (real, imaginary) | ε yy (real, imaginary) | ε zz (real, imaginary) | Reflectivity along x, y, z (%) | Mean absorption (cm⁻¹) |
| --- | --- | --- | --- | --- | --- |
| 8 | 18.31, 0.02 | 18.09, 0.02 | 19.65, 0.02 | 38.6 38.4 39.9 | 0.212 |
| 16 | 18.37, 0.03 | 18.16, 0.04 | 19.73, 0.04 | 38.6 38.4 40.0 | 0.862 |
| 24 | 18.47, 0.05 | 18.29, 0.06 | 19.86, 0.06 | 38.8 38.6 40.1 | 2.00 |
| 32 | 18.62, 0.07 | 18.47, 0.08 | 20.04, 0.09 | 38.9 38.7 40.3 | 3.71 |
| 40 | 18.83, 0.09 | 18.72, 0.11 | 20.30, 0.12 | 39.1 39.0 40.5 | 6.16 |
| 48 | 19.11, 0.12 | 19.06, 0.15 | 20.63, 0.15 | 39.4 39.3 40.9 | 9.62 |
| 56 | 19.48, 0.17 | 19.51, 0.20 | 21.07, 0.20 | 39.8 39.8 41.3 | 14.6 |
| 64 | 20.00, 0.23 | 20.13, 0.27 | 21.66, 0.26 | 40.3 40.4 41.8 | 22.2 |
| 72 | 20.74, 0.33 | 21.01, 0.38 | 22.48, 0.37 | 41.0 41.2 42.5 | 35.2 |
| 80 | 21.95, 0.58 | 22.41, 0.66 | 23.75, 0.61 | 42.0 42.4 43.5 | 65.0 |
| 88 | 23.89, 2.50 | 24.26, 1.55 | 25.59, 2.74 | 43.8 43.9 45.0 | 252 |
| 96 | 25.92, 2.39 | 25.94, 3.63 | 27.09, 2.00 | 45.2 45.4 46.0 | 314 |
| 104 | 33.32, 18.44 | 32.11, 5.42 | 32.86, 14.19 | 53.2 49.4 51.7 | 1408 |
| 112 | 8.89, 19.27 | 37.19, 52.05 | 21.10, 9.06 | 48.2 64.1 43.7 | 3334 |
| 120 | 10.38, 2.66 | -0.90, 8.03 | 18.34, 3.51 | 28.7 41.1 39.1 | 1476 |
| 128 | 14.72, 1.10 | 10.05, 6.35 | 24.23, 2.01 | 34.5 32.1 44.0 | 700 |
| 136 | 17.21, 0.88 | 9.29, 2.04 | 30.19, 2.98 | 37.4 26.3 48.0 | 404 |
| 144 | 19.58, 1.16 | 12.87, 1.17 | 41.53, 8.15 | 39.9 31.9 54.0 | 556 |
| 152 | 22.46, 3.94 | 15.60, 2.73 | 52.99, 66.41 | 42.9 36.0 67.6 | 3029 |
| 160 | 24.53, 4.44 | 14.09, 1.85 | -11.82, 16.51 | 44.6 33.8 67.6 | 3149 |
| 168 | 18.46, 26.96 | 15.41, 1.05 | 3.10, 9.81 | 53.8 35.3 37.1 | 3305 |
| 176 | 8.61, 4.23 | 16.53, 1.30 | 7.81, 3.06 | 27.4 36.7 24.5 | 1031 |
| 184 | 13.69, 1.53 | 18.13, 0.88 | 13.44, 2.21 | 33.2 38.4 33.1 | 470 |
| 192 | 16.42, 1.12 | 20.18, 1.26 | 18.80, 3.10 | 36.6 40.5 39.5 | 510 |
| 200 | 18.73, 1.75 | 23.54, 3.86 | 26.91, 11.87 | 39.1 43.7 48.3 | 1438 |
| 208 | 18.02, 1.90 | 14.84, 7.32 | 2.31, 13.44 | 38.4 37.8 44.3 | 3072 |
| 216 | 20.17, 1.13 | 18.13, 1.85 | 10.11, 3.29 | 40.5 38.5 28.7 | 772 |
| 224 | 22.00, 1.21 | 20.98, 1.39 | 14.15, 2.13 | 42.1 41.2 34.0 | 528 |
| 232 | 24.27, 1.36 | 23.58, 1.81 | 17.57, 1.67 | 43.9 43.4 37.9 | 508 |
| 240 | 27.13, 1.85 | 25.70, 2.02 | 20.84, 1.82 | 46.0 45.0 41.2 | 579 |
| 248 | 31.23, 2.93 | 29.59, 2.65 | 24.67, 2.46 | 48.6 47.6 44.3 | 782 |
| 256 | 38.07, 6.53 | 35.60, 5.24 | 30.15, 4.75 | 52.4 51.1 48.2 | 1496 |
| 264 | 36.65, 22.55 | 40.47, 20.73 | 30.12, 14.91 | 55.4 56.0 50.8 | 5184 |
| 272 | 41.65, 16.13 | 28.42, 12.55 | 33.62, 9.45 | 55.3 49.2 50.8 | 3629 |
| 280 | 49.23, 60.18 | 40.65, 19.34 | 42.61, 26.75 | 66.3 55.7 58.0 | 8463 |
| 288 | -1.46, 29.52 | 39.77, 24.06 | 33.80, 20.13 | 60.6 56.7 53.9 | 8969 |
| 296 | 23.85, 25.36 | 50.86, 47.57 | 61.62, 41.71 | 53.6 64.0 64.1 | 9838 |
| 304 | 5.08, 55.81 | 3.95, 37.30 | -13.59, 109.95 | 67.5 61.8 77.8 | 21687 |
| 312 | -19.43, 26.12 | 31.93, 28.72 | -29.86, 31.28 | 73.5 56.4 79.1 | 17631 |
| 320 | -9.81, 9.94 | 13.68, 62.16 | -17.46, 13.88 | 67.7 67.7 76.4 | 17298 |
| 328 | 0.38, 5.53 | 28.74, 43.58 | -3.41, 7.74 | 31.1 61.4 49.7 | 10260 |
| 336 | 8.46, 5.78 | -1.70, 128.59 | 8.13, 7.92 | 29.5 78.1 32.9 | 14477 |
| 344 | 14.89, 13.56 | -65.03, 40.95 | 21.58, 14.87 | 43.3 88.2 47.1 | 16663 |
| 352 | 6.69, 11.82 | -42.69, 14.91 | 28.19, 49.18 | 39.2 90.7 63.2 | 18076 |
| 360 | 16.48, 9.51 | -28.98, 7.00 | -20.44, 35.66 | 40.8 92.0 73.5 | 18244 |
| 368 | 29.89, 22.69 | -20.50, 4.46 | -0.70, 24.26 | 53.7 91.5 57.3 | 15479 |
| 376 | -4.73, 59.59 | -14.51, 4.02 | -17.53, 53.99 | 70.6 87.8 73.4 | 24600 |
| 384 | -19.58, 17.31 | -12.40, 5.62 | -34.53, 17.24 | 76.5 80.7 86.6 | 23217 |
| 392 | -7.73, 7.37 | -10.08, 3.25 | -23.36, 6.56 | 65.6 84.0 89.9 | 18273 |
| 400 | 0.49, 5.76 | -6.46, 4.05 | -16.93, 3.70 | 31.4 69.9 90.7 | 14104 |
| 408 | 8.21, 8.48 | -6.60, 6.33 | -12.68, 2.46 | 33.9 63.6 90.6 | 13199 |
| 416 | 8.54, 22.50 | -5.98, 5.15 | -9.72, 2.12 | 51.3 64.0 88.4 | 14910 |
| 424 | -1.02, 14.90 | -8.19, 5.80 | -7.61, 1.64 | 50.3 70.3 87.4 | 15306 |
| 432 | 5.24, 21.37 | -6.63, 2.53 | -5.47, 1.48 | 51.4 78.7 82.8 | 14250 |
| 440 | -12.67, 18.26 | -4.23, 2.59 | -3.47, 1.63 | 68.3 66.3 69.9 | 15171 |
| 448 | -6.66, 7.82 | -4.97, 3.75 | -1.10, 2.42 | 61.5 64.0 34.9 | 12474 |
| 456 | 0.44, 8.75 | -4.43, 1.71 | 1.58, 5.94 | 38.9 75.6 29.0 | 10876 |
| 464 | -1.07, 17.48 | -2.82, 1.24 | -5.72, 11.89 | 52.7 69.9 57.2 | 15241 |
| 472 | -11.68, 12.51 | -1.29, 1.59 | -7.97, 4.20 | 69.2 42.4 74.8 | 15815 |
| 480 | -7.97, 5.28 | -0.56, 3.65 | -5.36, 2.13 | 71.1 30.4 76.5 | 13630 |
| 488 | -3.84, 5.00 | -3.31, 3.23 | -3.45, 2.36 | 53.4 55.2 62.2 | 12666 |
| 496 | -5.25, 6.73 | -2.48, 1.33 | -4.41, 3.35 | 57.6 64.8 62.6 | 13472 |
| 504 | -4.66, 3.10 | -1.34, 0.85 | -4.29, 1.40 | 65.6 57.3 78.4 | 11766 |
| 512 | -2.18, 2.07 | -0.36, 0.78 | -3.23, 0.76 | 51.4 30.3 82.4 | 9013 |
| 520 | 0.11, 2.11 | 0.61, 0.99 | -2.43, 0.53 | 19.2 6.9 82.4 | 6732 |
| 528 | 2.65, 3.14 | 1.59, 1.94 | -1.79, 0.42 | 16.3 10.1 80.1 | 6363 |
| 536 | 5.42, 7.23 | 0.19, 3.61 | -1.24, 0.37 | 30.2 25.1 75.2 | 8485 |
| 544 | -1.82, 15.48 | -0.42, 1.72 | -0.76, 0.35 | 51.9 25.5 65.3 | 11147 |
| 552 | -8.09, 6.68 | 0.69, 1.14 | -0.31, 0.35 | 68.0 7.4 44.7 | 9801 |
| 560 | -5.55, 2.74 | 1.83, 1.39 | 0.16, 0.41 | 72.8 6.9 13.6 | 7692 |
| 568 | -3.56, 1.57 | 2.70, 2.86 | 0.68, 0.61 | 71.5 15.1 3.5 | 7270 |
| 576 | -2.14, 1.16 | 0.64, 3.84 | 1.11, 1.33 | 63.4 23.8 6.8 | 8069 |
| 584 | -1.09, 1.09 | 1.05, 2.49 | 0.00, 1.97 | 45.5 14.9 19.9 | 7457 |
| 592 | -0.24, 1.07 | 2.05, 3.91 | -0.25, 0.92 | 23.1 20.2 24.4 | 6637 |
| 600 | 0.79, 1.29 | -1.24, 4.90 | 0.24, 0.50 | 7.8 37.4 10.5 | 6973 |
| 608 | 1.75, 2.41 | -1.59, 2.05 | 0.67, 0.45 | 12.8 43.4 2.6 | 6357 |
| 616 | 0.33, 4.00 | -0.53, 1.10 | 0.88, 0.54 | 26.0 30.7 1.9 | 6631 |
| 624 | -0.13, 2.73 | 0.37, 0.89 | 1.14, 0.56 | 24.1 9.2 1.7 | 5225 |
| 632 | -0.09, 3.54 | 1.19, 1.12 | 1.17, 0.96 | 26.7 5.1 4.0 | 5898 |
| 640 | -1.71, 2.41 | 1.73, 2.23 | 0.74, 0.68 | 42.9 11.8 3.5 | 7052 |
| 648 | -1.12, 1.07 | -0.18, 3.16 | 0.96, 0.32 | 46.6 26.0 0.7 | 7082 |
| 656 | -0.43, 0.61 | -0.75, 1.40 | 1.21, 0.20 | 37.4 33.3 0.4 | 5325 |
| 664 | 0.08, 0.42 | -0.17, 0.67 | 1.41, 0.15 | 17.2 24.9 0.8 | 3143 |
| 672 | 0.48, 0.31 | 0.29, 0.40 | 1.58, 0.12 | 4.0 8.7 1.3 | 1635 |
| 680 | 0.80, 0.25 | 0.64, 0.28 | 1.72, 0.10 | 0.8 1.9 1.9 | 989 |
| 688 | 1.08, 0.21 | 0.91, 0.21 | 1.86, 0.09 | 0.3 0.4 2.4 | 702 |
| 696 | 1.31, 0.18 | 1.13, 0.17 | 1.97, 0.08 | 0.6 0.3 2.9 | 544 |
| 704 | 1.52, 0.16 | 1.32, 0.14 | 2.08, 0.07 | 1.2 0.6 3.3 | 445 |
| 712 | 1.71, 0.14 | 1.49, 0.12 | 2.19, 0.07 | 1.8 1.0 3.7 | 377 |
| 720 | 1.87, 0.13 | 1.63, 0.11 | 2.28, 0.06 | 2.5 1.5 4.1 | 328 |
| 728 | 2.03, 0.11 | 1.77, 0.10 | 2.37, 0.06 | 3.1 2.0 4.5 | 290 |
| 736 | 2.17, 0.10 | 1.89, 0.09 | 2.45, 0.05 | 3.7 2.5 4.9 | 260 |
| 744 | 2.30, 0.10 | 2.00, 0.08 | 2.53, 0.05 | 4.2 2.9 5.2 | 236 |
| 752 | 2.42, 0.09 | 2.10, 0.07 | 2.61, 0.05 | 4.8 3.4 5.5 | 215 |
| 760 | 2.54, 0.08 | 2.19, 0.07 | 2.68, 0.04 | 5.2 3.8 5.8 | 198 |
| 768 | 2.65, 0.08 | 2.28, 0.06 | 2.75, 0.04 | 5.7 4.1 6.1 | 184 |
| 776 | 2.75, 0.07 | 2.36, 0.06 | 2.81, 0.04 | 6.1 4.5 6.4 | 171 |

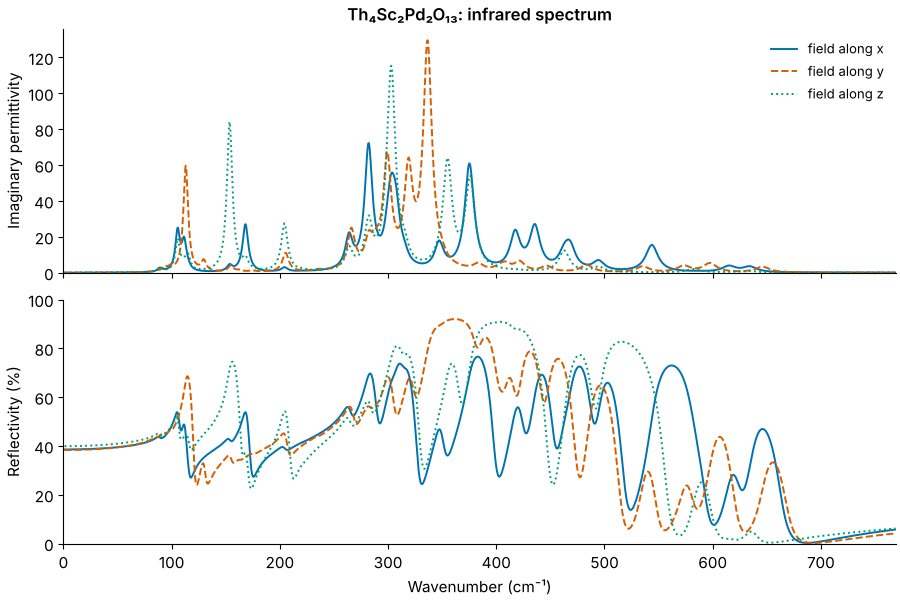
The imaginary permittivity (top) and the reflectivity at normal incidence (bottom) of polymorph F3 of Th4Sc2Pd2O13, for light polarised along each Cartesian axis. Each line has an assumed width of 3 cm⁻¹ plus 2% of its frequency.

Without damping, the widest bands of negative permittivity are 544–581 cm⁻¹ along x; 349–382 cm⁻¹ along y; 376–449 cm⁻¹ along z. A band ends here even at a weak mode's narrow break, so the whole band can be much wider.

## Error bars

The whole strength is 19514 ± 778 km/mol per formula unit. Worked out again, it changes by 777.1 with the Born charges raised by the program's estimate of their error. With the field's response in HSE06 instead it is 19121 km/mol per formula unit, which the error bar leaves out.

The error bars are numerical, and rounded up. They leave out the functional's own error, which is usually the larger, and all effects of temperature.

## Limits

Widths are assumed. Overtones, combinations, free carriers and the shifts that a powder's grains cause are left out.
